# Thermoelectric transport: TlPd2Cl5, polymorph S4

The bands are VASP's, in r²SCAN, with a Hubbard U where the polymorph has one.

The nominal charges in TlPd2Cl5 are Tl +1, Pd +2 and Cl -1.

## Thermoelectric transport in TlPd2Cl5 (S4)

The values are those of state S4, which stands for the polymorph. The bands, and any rates of scattering, are those of the calculation of the carriers.

### From the bands alone

The Seebeck coefficient S is the mean entropy that a carrier takes with it, over its charge. It depends on how the time between collisions changes with energy, and not on its size, so with few carriers, all of one kind, the bands nearly settle it. Rigid bands are filled to each doping. Two simple models show how much it hangs on the scattering: one time for all carriers, and a rate in proportion to the density of states, as sound waves give. σ/τ is the conductivity for each second of that one time. A mean S is tr(σS)/tr σ, in which each direction counts by its conductivity, so off-diagonal terms can put it outside the three entries shown. The second model's rate can turn the sign of S, which is that model's doing and no prediction. Where heat excites about as many carriers as the doping gives, electrons and holes cancel in S, which then hangs on the gap and on the ratio of their times.

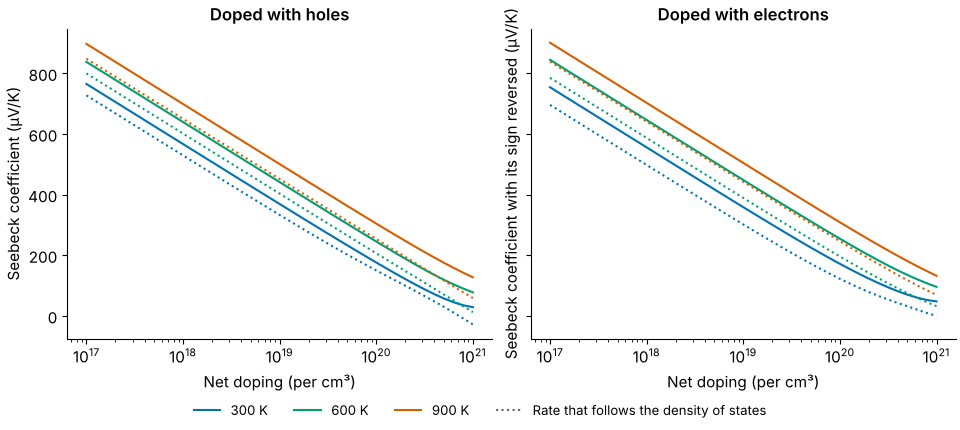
The Seebeck coefficient of TlPd2Cl5 (S4) from its bands alone, for grains side by side. Solid lines give every carrier the same time between collisions, and dotted ones a rate of scattering in proportion to the density of states.

With holes, BoltzTraP2's sums give the following, with S in μV/K:

| T (K) | Net doping per cm³ | Fermi level into the band (eV) | S xx | S yy | S zz | Mean S | Mean S in the second model | σ/τ (S/(m s)) |
| --- | --- | --- | --- | --- | --- | --- | --- | --- |
| 300 | 10¹⁷ | −0.170 | +767 | +770 | +723 | +766 | +728 | 1.94×10¹⁵ |
| 300 | 3×10¹⁷ | −0.142 | +672 | +675 | +629 | +671 | +633 | 5.81×10¹⁵ |
| 300 | 10¹⁸ | −0.110 | +569 | +572 | +525 | +567 | +530 | 1.93×10¹⁶ |
| 300 | 3×10¹⁸ | −0.082 | +474 | +477 | +430 | +473 | +435 | 5.80×10¹⁶ |
| 300 | 10¹⁹ | −0.050 | +371 | +374 | +327 | +369 | +333 | 1.93×10¹⁷ |
| 300 | 3×10¹⁹ | −0.019 | +277 | +280 | +235 | +276 | +243 | 5.73×10¹⁷ |
| 300 | 10²⁰ | +0.021 | +178 | +179 | +142 | +176 | +150 | 1.85×10¹⁸ |
| 300 | 3×10²⁰ | +0.075 | +92 | +91 | +85 | +92 | +70 | 5.08×10¹⁸ |
| 300 | 10²¹ | +0.177 | +29 | +18 | +98 | +29 | −28 | 1.08×10¹⁹ |
| 600 | 10¹⁷ | −0.397 | +839 | +837 | +852 | +838 | +800 | 1.46×10¹⁵ |
| 600 | 3×10¹⁷ | −0.340 | +744 | +742 | +758 | +744 | +705 | 4.37×10¹⁵ |
| 600 | 10¹⁸ | −0.278 | +640 | +638 | +654 | +640 | +602 | 1.46×10¹⁶ |
| 600 | 3×10¹⁸ | −0.221 | +546 | +544 | +560 | +545 | +507 | 4.37×10¹⁶ |
| 600 | 10¹⁹ | −0.158 | +442 | +440 | +457 | +442 | +404 | 1.45×10¹⁷ |
| 600 | 3×10¹⁹ | −0.100 | +348 | +346 | +365 | +347 | +309 | 4.31×10¹⁷ |
| 600 | 10²⁰ | −0.032 | +246 | +243 | +271 | +246 | +207 | 1.38×10¹⁸ |
| 600 | 3×10²⁰ | +0.039 | +156 | +153 | +202 | +157 | +114 | 3.73×10¹⁸ |
| 600 | 10²¹ | +0.137 | +75 | +73 | +155 | +78 | +13 | 8.53×10¹⁸ |
| 900 | 10¹⁷ | −0.661 | +893 | +899 | +962 | +898 | +849 | 9.32×10¹⁴ |
| 900 | 3×10¹⁷ | −0.576 | +799 | +804 | +867 | +803 | +754 | 2.80×10¹⁵ |
| 900 | 10¹⁸ | −0.482 | +695 | +701 | +764 | +699 | +650 | 9.32×10¹⁵ |
| 900 | 3×10¹⁸ | −0.397 | +600 | +606 | +669 | +605 | +556 | 2.79×10¹⁶ |
| 900 | 10¹⁹ | −0.303 | +497 | +503 | +566 | +501 | +452 | 9.28×10¹⁶ |
| 900 | 3×10¹⁹ | −0.217 | +403 | +408 | +473 | +407 | +357 | 2.76×10¹⁷ |
| 900 | 10²⁰ | −0.121 | +300 | +306 | +374 | +305 | +254 | 8.91×10¹⁷ |
| 900 | 3×10²⁰ | −0.029 | +209 | +217 | +291 | +215 | +160 | 2.45×10¹⁸ |
| 900 | 10²¹ | +0.085 | +118 | +134 | +216 | +128 | +59 | 6.24×10¹⁸ |

With four different tenths of the k-points left out of the fit, the mean S at 300 K and 10¹⁹ holes per cm³ is +369.2, +369.3, +369.2 and +369.4.

With electrons, BoltzTraP2's sums give the following, with S in μV/K:

| T (K) | Net doping per cm³ | Fermi level into the band (eV) | S xx | S yy | S zz | Mean S | Mean S in the second model | σ/τ (S/(m s)) |
| --- | --- | --- | --- | --- | --- | --- | --- | --- |
| 300 | 10¹⁷ | −0.165 | −757 | −762 | −737 | −754 | −696 | 2.32×10¹⁵ |
| 300 | 3×10¹⁷ | −0.137 | −662 | −667 | −643 | −660 | −602 | 6.97×10¹⁵ |
| 300 | 10¹⁸ | −0.106 | −559 | −564 | −539 | −556 | −498 | 2.32×10¹⁶ |
| 300 | 3×10¹⁸ | −0.077 | −464 | −469 | −444 | −462 | −404 | 6.96×10¹⁶ |
| 300 | 10¹⁹ | −0.045 | −361 | −367 | −342 | −359 | −302 | 2.30×10¹⁷ |
| 300 | 3×10¹⁹ | −0.014 | −270 | −275 | −249 | −267 | −212 | 6.80×10¹⁷ |
| 300 | 10²⁰ | +0.026 | −175 | −180 | −153 | −172 | −123 | 2.14×10¹⁸ |
| 300 | 3×10²⁰ | +0.077 | −103 | −102 | −79 | −97 | −57 | 5.56×10¹⁸ |
| 300 | 10²¹ | +0.170 | −63 | −35 | −37 | −48 | 0 | 1.29×10¹⁹ |
| 600 | 10¹⁷ | −0.392 | −859 | −841 | −821 | −845 | −786 | 1.73×10¹⁵ |
| 600 | 3×10¹⁷ | −0.335 | −764 | −747 | −727 | −750 | −691 | 5.18×10¹⁵ |
| 600 | 10¹⁸ | −0.273 | −661 | −643 | −623 | −647 | −587 | 1.73×10¹⁶ |
| 600 | 3×10¹⁸ | −0.216 | −566 | −548 | −528 | −552 | −493 | 5.18×10¹⁶ |
| 600 | 10¹⁹ | −0.153 | −463 | −445 | −425 | −449 | −389 | 1.72×10¹⁷ |
| 600 | 3×10¹⁹ | −0.095 | −370 | −351 | −331 | −355 | −296 | 5.10×10¹⁷ |
| 600 | 10²⁰ | −0.027 | −271 | −249 | −231 | −255 | −196 | 1.64×10¹⁸ |
| 600 | 3×10²⁰ | +0.044 | −189 | −160 | −146 | −170 | −111 | 4.48×10¹⁸ |
| 600 | 10²¹ | +0.147 | −121 | −70 | −69 | −96 | −32 | 1.15×10¹⁹ |
| 900 | 10¹⁷ | −0.647 | −925 | −883 | −873 | −901 | −839 | 1.32×10¹⁵ |
| 900 | 3×10¹⁷ | −0.561 | −830 | −788 | −778 | −807 | −745 | 3.95×10¹⁵ |
| 900 | 10¹⁸ | −0.468 | −727 | −684 | −674 | −703 | −641 | 1.32×10¹⁶ |
| 900 | 3×10¹⁸ | −0.383 | −632 | −590 | −580 | −608 | −546 | 3.94×10¹⁶ |
| 900 | 10¹⁹ | −0.289 | −529 | −486 | −476 | −505 | −443 | 1.31×10¹⁷ |
| 900 | 3×10¹⁹ | −0.203 | −435 | −392 | −382 | −411 | −349 | 3.91×10¹⁷ |
| 900 | 10²⁰ | −0.106 | −334 | −289 | −280 | −309 | −247 | 1.27×10¹⁸ |
| 900 | 3×10²⁰ | −0.010 | −246 | −196 | −190 | −220 | −157 | 3.57×10¹⁸ |
| 900 | 10²¹ | +0.113 | −160 | −98 | −100 | −132 | −69 | 9.85×10¹⁸ |

With four different tenths of the k-points left out of the fit, the mean S at 300 K and 10¹⁹ electrons per cm³ is −358.5, −359.0, −358.6 and −358.9.

### Limits

The error bar on a Seebeck coefficient from the bands alone is its largest change when a tenth of the k-points is left out of the fit. That covers the sampling alone, and not the functional or the model. Along [1 0 2] the holes' mass is over 3, so their motion that way would be by hopping, and band transport's values along it aren't to be believed. Spin–orbit coupling is left out of S4, though heavy elements make up much of a band edge in the run that relaxed the cell, so that side's mass is uncertain. No power factor is given. It would need the static permittivity and the elastic constants of this cell from DFT. The bands are taken as rigid, and as they are at 0 K. Whether the crystal can be doped so far, or survives these temperatures, isn't decided here.
